# Thermal conductivity of the lattice: PtPb3Cl10, polymorph S6

The DFT runs are in VASP (r²SCAN+rVV10).

The nominal charges in PtPb3Cl10 are Pt +4, Pb +2 and Cl -1.

The phonons here are calculated in the learned interatomic potential that was used for the structure search.

Phonons carry heat in two ways. Each mode travels as a particle until it is scattered, which gives κ = Σ c·v·v·τ/V from its heat capacity c, group velocity v and lifetime τ. Where branches lie closer together than their widths, heat also passes between them like a wave. That second part, the coherence, comes from the terms of the Green–Kubo formula that join two different branches at one wave vector, each weighted by a Lorentzian of their difference in frequency with the sum of their widths. It is negligible in simple crystals, but its share grows with temperature, and it can dominate in large or soft cells. Both need the modes' widths, and so the cubic part of the energy.

## Polymorph S6

The structure (28 atoms in the primitive cell) is at rest in the potential, and its harmonic constants come from a supercell of 224 atoms.

### How anharmonic it is

Six supercells were drawn at each temperature from the harmonic phonons' own distribution of displacements, with zero-point motion and without modes under 0.3 THz. The measure is the rms of the force that the harmonic constants miss, over the rms of the whole force. Perturbation theory is taken here to be rough where that passes 0.4.

| T (K) | All atoms | Cl | Pt | Pb |
| --- | --- | --- | --- | --- |
| 100 | 0.180 | 0.180 | 0.140 | 0.293 |
| 300 | 0.312 | 0.322 | 0.188 | 0.437 |
| 600 | 0.436 | 0.444 | 0.269 | 0.577 |

### Third-order force constants

Each atom of the primitive cell was moved by ±0.03 Å along each axis, together with each atom within 6.60 Å of it, in a supercell of 112 atoms. That took 47,376 supercells. From the force F on a third atom, Φ = −[F(+,+) − F(+,−) − F(−,+) + F(−,−)]/(4h²), where h is the step. The constants were kept for the 31,888 ordered sets of three atoms, the first in the primitive cell, that all lie within that range of one another. They should not depend on the order of the three, and averaging over the orders changed them by 1.40%. They should also sum to zero over any one atom, since moving the whole crystal costs nothing. The cut-off breaks that rule slightly, and restoring it changed them by 1.31%.

### Widths

A mode decays into two others, or merges with one, at a rate given by the golden rule, and its width is that rate over 2π. The sum runs over a mesh of 192 wave vectors, of which 66 are distinct, with tetrahedra for the conservation of energy. Natural isotopes add a width that doesn't depend on temperature. Widths here are full widths in THz, and a lifetime is τ = 1/(2π × width). These are the optical modes at Γ. The rule fails for a mode that is wider than its frequency, and overstates the isotopes' width in a flat branch. No separate long-range electric term is added to the phonons, so the splitting of longitudinal from transverse optical modes is missing at Γ and rough near it.

| Mode | THz | Width at 100 K | 300 K | 600 K | From isotopes | Lifetime at 300 K (ps) |
| --- | --- | --- | --- | --- | --- | --- |
| 4 | 0.86 | 0.0206 | 0.0677 | 0.1366 | 0.0000 | 2.35 |
| 5 | 0.88 | 0.0455 | 0.1441 | 0.2899 | 0.0000 | 1.10 |
| 6 | 0.96 | 0.0264 | 0.0853 | 0.1719 | 0.0001 | 1.86 |
| 7 | 0.98 | 0.0284 | 0.0906 | 0.1823 | 0.0001 | 1.76 |
| 8 | 1.00 | 0.0242 | 0.0785 | 0.1584 | 0.0000 | 2.03 |
| 9 | 1.02 | 0.0309 | 0.0992 | 0.1997 | 0.0001 | 1.60 |
| 10 | 1.11 | 0.0269 | 0.0875 | 0.1766 | 0.0001 | 1.82 |
| 11 | 1.14 | 0.0215 | 0.0697 | 0.1405 | 0.0001 | 2.28 |
| 12 | 1.17 | 0.0451 | 0.1419 | 0.2854 | 0.0000 | 1.12 |
| 13 | 1.30 | 0.0254 | 0.0816 | 0.1644 | 0.0001 | 1.95 |
| 14 | 1.38 | 0.0348 | 0.1141 | 0.2305 | 0.0004 | 1.39 |
| 15 | 1.44 | 0.0547 | 0.1737 | 0.3494 | 0.0002 | 0.916 |
| 16 | 1.55 | 0.0280 | 0.0914 | 0.1846 | 0.0001 | 1.74 |
| 17 | 1.64 | 0.0625 | 0.1993 | 0.4014 | 0.0002 | 0.798 |
| 18 | 1.64 | 0.0532 | 0.1692 | 0.3406 | 0.0002 | 0.939 |
| 19 | 1.67 | 0.0823 | 0.2583 | 0.5192 | 0.0001 | 0.616 |
| 20 | 1.82 | 0.0375 | 0.1203 | 0.2425 | 0.0005 | 1.32 |
| 21 | 1.89 | 0.0448 | 0.1423 | 0.2865 | 0.0001 | 1.12 |
| 22 | 1.94 | 0.0667 | 0.2074 | 0.4165 | 0.0006 | 0.765 |
| 23 | 1.95 | 0.0956 | 0.2953 | 0.5927 | 0.0009 | 0.537 |
| 24 | 2.10 | 0.0531 | 0.1685 | 0.3391 | 0.0005 | 0.942 |
| 25 | 2.12 | 0.0640 | 0.2009 | 0.4039 | 0.0010 | 0.788 |
| 26 | 2.40 | 0.0747 | 0.2359 | 0.4744 | 0.0030 | 0.666 |
| 27 | 2.43 | 0.0671 | 0.2130 | 0.4287 | 0.0014 | 0.743 |
| 28 | 2.43 | 0.0924 | 0.2886 | 0.5799 | 0.0007 | 0.550 |
| 29 | 2.54 | 0.0745 | 0.2391 | 0.4820 | 0.0017 | 0.661 |
| 30 | 2.81 | 0.0853 | 0.2652 | 0.5328 | 0.0018 | 0.596 |
| 31 | 2.85 | 0.0878 | 0.2738 | 0.5501 | 0.0024 | 0.576 |
| 32 | 2.85 | 0.0817 | 0.2594 | 0.5223 | 0.0022 | 0.608 |
| 33 | 2.91 | 0.0656 | 0.2078 | 0.4183 | 0.0026 | 0.756 |
| 34 | 3.07 | 0.0983 | 0.3072 | 0.6176 | 0.0002 | 0.518 |
| 35 | 3.15 | 0.1434 | 0.4436 | 0.8906 | 0.0062 | 0.354 |
| 36 | 3.20 | 0.1490 | 0.4615 | 0.9268 | 0.0084 | 0.339 |
| 37 | 3.39 | 0.1283 | 0.3899 | 0.7811 | 0.0032 | 0.405 |
| 38 | 3.43 | 0.1074 | 0.3296 | 0.6612 | 0.0105 | 0.468 |
| 39 | 3.72 | 0.1125 | 0.3477 | 0.6981 | 0.0229 | 0.429 |
| 40 | 3.74 | 0.1103 | 0.3462 | 0.6960 | 0.0184 | 0.437 |
| 41 | 3.97 | 0.1295 | 0.3970 | 0.7964 | 0.0087 | 0.392 |
| 42 | 3.97 | 0.1440 | 0.4431 | 0.8892 | 0.0072 | 0.353 |
| 43 | 4.07 | 0.0951 | 0.3026 | 0.6094 | 0.0068 | 0.514 |
| 44 | 4.30 | 0.1247 | 0.3889 | 0.7815 | 0.0108 | 0.398 |
| 45 | 4.33 | 0.0670 | 0.2080 | 0.4180 | 0.0081 | 0.736 |
| 46 | 4.41 | 0.1007 | 0.3056 | 0.6124 | 0.0032 | 0.516 |
| 47 | 4.50 | 0.1234 | 0.3742 | 0.7498 | 0.0072 | 0.417 |
| 48 | 4.52 | 0.0640 | 0.1938 | 0.3885 | 0.0078 | 0.789 |
| 49 | 4.58 | 0.0547 | 0.1703 | 0.3421 | 0.0281 | 0.802 |
| 50 | 4.67 | 0.1090 | 0.3549 | 0.7170 | 0.0057 | 0.441 |
| 51 | 4.68 | 0.0411 | 0.1277 | 0.2568 | 0.0027 | 1.22 |
| 52 | 4.88 | 0.0698 | 0.2115 | 0.4239 | 0.0267 | 0.668 |
| 53 | 4.89 | 0.0934 | 0.2825 | 0.5659 | 0.0319 | 0.506 |
| 54 | 4.97 | 0.0902 | 0.2645 | 0.5283 | 0.0193 | 0.561 |
| 55 | 5.11 | 0.1153 | 0.3435 | 0.6872 | 0.0022 | 0.460 |
| 56 | 5.21 | 0.1568 | 0.4736 | 0.9491 | 0.0100 | 0.329 |
| 57 | 5.28 | 0.1096 | 0.3204 | 0.6398 | 0.0125 | 0.478 |
| 58 | 5.34 | 0.0956 | 0.2841 | 0.5682 | 0.0099 | 0.541 |
| 59 | 5.43 | 0.1283 | 0.3680 | 0.7333 | 0.0091 | 0.422 |
| 60 | 5.50 | 0.0907 | 0.2633 | 0.5251 | 0.0148 | 0.572 |
| 61 | 5.60 | 0.1253 | 0.3605 | 0.7183 | 0.0085 | 0.431 |
| 62 | 5.63 | 0.1150 | 0.3364 | 0.6714 | 0.0204 | 0.446 |
| 63 | 5.73 | 0.1059 | 0.3081 | 0.6148 | 0.0084 | 0.503 |
| 64 | 5.79 | 0.0888 | 0.2524 | 0.5024 | 0.0057 | 0.617 |
| 65 | 6.02 | 0.1446 | 0.4112 | 0.8183 | 0.0314 | 0.360 |
| 66 | 6.09 | 0.0997 | 0.2777 | 0.5514 | 0.0122 | 0.549 |
| 67 | 6.09 | 0.0919 | 0.2573 | 0.5112 | 0.0083 | 0.599 |
| 68 | 6.22 | 0.1415 | 0.4013 | 0.7982 | 0.0085 | 0.388 |
| 69 | 6.71 | 0.1994 | 0.5371 | 1.0623 | 0.0193 | 0.286 |
| 70 | 6.79 | 0.2144 | 0.5713 | 1.1282 | 0.0202 | 0.269 |
| 71 | 6.92 | 0.2198 | 0.5793 | 1.1428 | 0.0067 | 0.272 |
| 72 | 7.20 | 0.2599 | 0.6773 | 1.3342 | 0.0310 | 0.225 |
| 73 | 9.51 | 0.0205 | 0.0534 | 0.1051 | the rule fails | none |
| 74 | 9.55 | 0.0220 | 0.0552 | 0.1083 | the rule fails | none |
| 75 | 9.79 | 0.0240 | 0.0590 | 0.1154 | the rule fails | none |
| 76 | 9.81 | 0.0276 | 0.0652 | 0.1269 | 0.4648 | 0.300 |
| 77 | 9.96 | 0.0116 | 0.0291 | 0.0570 | 0.3013 | 0.482 |
| 78 | 9.98 | 0.0114 | 0.0284 | 0.0557 | 0.1619 | 0.836 |
| 79 | 10.35 | 0.0100 | 0.0242 | 0.0473 | 0.4250 | 0.354 |
| 80 | 10.36 | 0.0142 | 0.0348 | 0.0679 | 0.3525 | 0.411 |
| 81 | 10.39 | 0.0118 | 0.0290 | 0.0566 | 0.0150 | 3.61 |
| 82 | 10.51 | 0.0116 | 0.0277 | 0.0538 | 0.0637 | 1.74 |
| 83 | 10.59 | 0.0113 | 0.0274 | 0.0534 | 0.0000 | 5.81 |
| 84 | 10.69 | 0.0112 | 0.0272 | 0.0529 | 0.2204 | 0.643 |

Over the whole mesh at 300 K, with the branches numbered by frequency and the means weighted by heat capacity:

| Branch | Mean THz | Heat capacity (kJ/(m³ K)) | Mean speed (km/s) | Mean width (THz) | Particle conductivity (mW/(m K)) |
| --- | --- | --- | --- | --- | --- |
| 1 | 0.53 | 18.7 | 0.812 | 0.0559 | 24.8 |
| 2 | 0.60 | 18.7 | 0.711 | 0.0517 | 26.3 |
| 3 | 0.75 | 18.7 | 0.566 | 0.0720 | 19.2 |
| 4 | 0.82 | 18.8 | 0.280 | 0.0761 | 1.3 |
| 5 | 0.88 | 18.8 | 0.272 | 0.0746 | 1.3 |
| 6 | 0.93 | 18.8 | 0.298 | 0.0795 | 1.5 |
| 7 | 0.97 | 18.8 | 0.219 | 0.0780 | 0.8 |
| 8 | 1.03 | 18.8 | 0.219 | 0.0783 | 0.8 |
| 9 | 1.08 | 18.8 | 0.246 | 0.0820 | 0.9 |
| 10 | 1.14 | 18.8 | 0.292 | 0.0883 | 1.2 |
| 11 | 1.20 | 18.8 | 0.311 | 0.0947 | 1.3 |
| 12 | 1.26 | 18.8 | 0.354 | 0.0979 | 1.8 |
| 13 | 1.33 | 18.8 | 0.298 | 0.1069 | 1.1 |
| 14 | 1.41 | 18.8 | 0.327 | 0.1210 | 1.2 |
| 15 | 1.50 | 18.8 | 0.295 | 0.1424 | 0.8 |
| 16 | 1.57 | 18.8 | 0.299 | 0.1639 | 0.7 |
| 17 | 1.64 | 18.7 | 0.250 | 0.1770 | 0.5 |
| 18 | 1.72 | 18.7 | 0.228 | 0.1812 | 0.4 |
| 19 | 1.79 | 18.7 | 0.256 | 0.1759 | 0.5 |
| 20 | 1.85 | 18.7 | 0.259 | 0.1828 | 0.5 |
| 21 | 1.93 | 18.7 | 0.314 | 0.1849 | 0.7 |
| 22 | 1.99 | 18.7 | 0.261 | 0.2052 | 0.4 |
| 23 | 2.06 | 18.7 | 0.269 | 0.2037 | 0.5 |
| 24 | 2.12 | 18.7 | 0.204 | 0.2125 | 0.3 |
| 25 | 2.21 | 18.7 | 0.316 | 0.2046 | 0.6 |
| 26 | 2.33 | 18.6 | 0.264 | 0.2363 | 0.4 |
| 27 | 2.40 | 18.6 | 0.214 | 0.2420 | 0.2 |
| 28 | 2.45 | 18.6 | 0.239 | 0.2448 | 0.3 |
| 29 | 2.52 | 18.6 | 0.319 | 0.2499 | 0.5 |
| 30 | 2.65 | 18.6 | 0.338 | 0.2570 | 0.5 |
| 31 | 2.72 | 18.6 | 0.392 | 0.2757 | 0.7 |
| 32 | 2.85 | 18.5 | 0.329 | 0.2726 | 0.5 |
| 33 | 2.95 | 18.5 | 0.258 | 0.2953 | 0.3 |
| 34 | 3.02 | 18.5 | 0.199 | 0.3003 | 0.2 |
| 35 | 3.15 | 18.5 | 0.283 | 0.4098 | 0.2 |
| 36 | 3.22 | 18.4 | 0.298 | 0.4256 | 0.2 |
| 37 | 3.35 | 18.4 | 0.183 | 0.3548 | 0.1 |
| 38 | 3.43 | 18.4 | 0.139 | 0.3433 | 0.1 |
| 39 | 3.74 | 18.3 | 0.239 | 0.3711 | 0.2 |
| 40 | 3.81 | 18.3 | 0.241 | 0.3643 | 0.2 |
| 41 | 4.01 | 18.2 | 0.274 | 0.3961 | 0.2 |
| 42 | 4.09 | 18.2 | 0.286 | 0.3631 | 0.3 |
| 43 | 4.23 | 18.2 | 0.337 | 0.2869 | 0.5 |
| 44 | 4.31 | 18.1 | 0.209 | 0.2883 | 0.2 |
| 45 | 4.37 | 18.1 | 0.207 | 0.3029 | 0.2 |
| 46 | 4.44 | 18.1 | 0.209 | 0.3178 | 0.2 |
| 47 | 4.49 | 18.1 | 0.160 | 0.2976 | 0.1 |
| 48 | 4.55 | 18.0 | 0.179 | 0.2893 | 0.1 |
| 49 | 4.60 | 18.0 | 0.133 | 0.2411 | 0.1 |
| 50 | 4.66 | 18.0 | 0.139 | 0.2322 | 0.1 |
| 51 | 4.78 | 18.0 | 0.344 | 0.2934 | 0.5 |
| 52 | 4.89 | 17.9 | 0.178 | 0.2828 | 0.1 |
| 53 | 4.96 | 17.9 | 0.221 | 0.3015 | 0.2 |
| 54 | 5.02 | 17.9 | 0.253 | 0.3356 | 0.2 |
| 55 | 5.15 | 17.8 | 0.265 | 0.3373 | 0.3 |
| 56 | 5.23 | 17.8 | 0.324 | 0.4203 | 0.3 |
| 57 | 5.33 | 17.8 | 0.402 | 0.3502 | 0.5 |
| 58 | 5.40 | 17.7 | 0.297 | 0.3125 | 0.3 |
| 59 | 5.50 | 17.7 | 0.210 | 0.3112 | 0.2 |
| 60 | 5.56 | 17.7 | 0.224 | 0.2822 | 0.2 |
| 61 | 5.62 | 17.6 | 0.255 | 0.2855 | 0.3 |
| 62 | 5.68 | 17.6 | 0.223 | 0.3081 | 0.2 |
| 63 | 5.77 | 17.6 | 0.357 | 0.3492 | 0.5 |
| 64 | 5.88 | 17.5 | 0.265 | 0.3681 | 0.3 |
| 65 | 5.96 | 17.5 | 0.258 | 0.3598 | 0.3 |
| 66 | 6.03 | 17.5 | 0.186 | 0.2949 | 0.1 |
| 67 | 6.20 | 17.4 | 0.603 | 0.3866 | 1.3 |
| 68 | 6.38 | 17.3 | 0.498 | 0.4580 | 0.6 |
| 69 | 6.68 | 17.2 | 0.453 | 0.4949 | 0.5 |
| 70 | 6.83 | 17.1 | 0.384 | 0.5170 | 0.3 |
| 71 | 7.00 | 17.0 | 0.329 | 0.6710 | 0.2 |
| 72 | 7.24 | 16.9 | 0.557 | 0.6531 | 0.5 |
| 73 | 9.52 | 15.6 | 0.089 | the rule fails | 0.0 |
| 74 | 9.55 | 15.6 | 0.064 | the rule fails | 0.0 |
| 75 | 9.79 | 15.4 | 0.050 | the rule fails | 0.0 |
| 76 | 9.82 | 15.4 | 0.066 | 0.5064 | 0.0 |
| 77 | 9.98 | 15.3 | 0.136 | 0.3151 | 0.1 |
| 78 | 10.06 | 15.3 | 0.186 | 0.1646 | 0.2 |
| 79 | 10.33 | 15.1 | 0.088 | 0.3407 | 0.0 |
| 80 | 10.35 | 15.1 | 0.106 | 0.3131 | 0.0 |
| 81 | 10.44 | 15.0 | 0.177 | 0.1778 | 0.2 |
| 82 | 10.54 | 15.0 | 0.146 | 0.2027 | 0.1 |
| 83 | 10.63 | 14.9 | 0.141 | 0.1922 | 0.1 |
| 84 | 10.72 | 14.8 | 0.129 | 0.2111 | 0.1 |

The heat capacity comes to 1.50 MJ/(m³ K), and the last column to 0.105 W/(m K). The mean mode moves at 0.27 km/s and has a width of 0.28 THz, against a mean spacing between branches of 10.75/84 = 0.13 THz. Weighted by the particle conductivity, the median speed is 1.12 km/s, the median lifetime 3.8 ps and the median mean free path 4.6 nm.

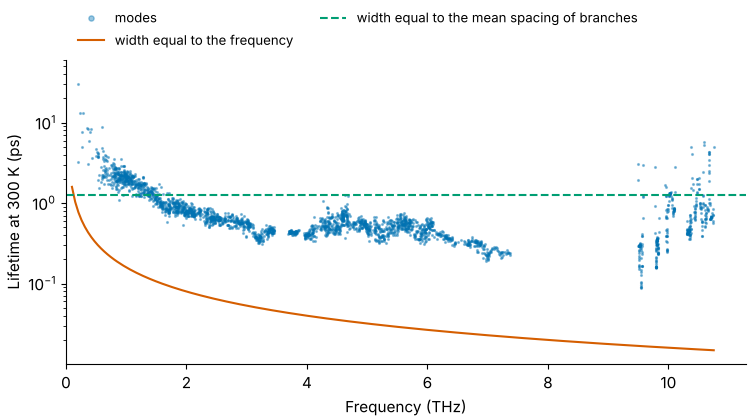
The lifetimes at 300 K of 2,500 modes of S6, picked at random from the mesh's distinct wave vectors. Modes below the dashed line overlap their neighbours, as do some above it where branches crowd. Below the solid line a mode would hardly oscillate, and none of those drawn lies there. The short lifetimes in flat branches from 9.5 THz up are probably artefacts of the rule for isotopes, which fails there.

### The conductivity

Conductivities are in W/(m K). x, y and z are the Cartesian axes in which the conventional cell's unit vectors are a = (1.000, 0.000, 0.000), b = (0.000, 1.000, 0.000), c = (−0.598, 0.000, 0.802).

| T (K) | xx | yy | zz | yz | xz | xy | Mean as particles | Mean between branches | Mean in total | Width ÷ frequency, capped at 100%, mean by heat capacity |
| --- | --- | --- | --- | --- | --- | --- | --- | --- | --- | --- |
| 50 | 0.703 | 0.661 | 0.826 | 0.000 | 0.194 | 0.000 | 0.654 | 0.076 | 0.730 | 1.3% |
| 100 | 0.443 | 0.418 | 0.491 | 0.000 | 0.078 | 0.000 | 0.311 | 0.140 | 0.451 | 2.6% |
| 150 | 0.378 | 0.363 | 0.408 | 0.000 | 0.047 | 0.000 | 0.208 | 0.176 | 0.383 | 3.8% |
| 200 | 0.349 | 0.339 | 0.371 | 0.000 | 0.033 | 0.000 | 0.156 | 0.197 | 0.353 | 4.9% |
| 300 | 0.323 | 0.318 | 0.337 | 0.000 | 0.021 | 0.000 | 0.105 | 0.221 | 0.326 | 7.2% |
| 400 | 0.313 | 0.309 | 0.321 | 0.000 | 0.015 | 0.000 | 0.079 | 0.235 | 0.314 | 9.5% |
| 500 | 0.307 | 0.304 | 0.312 | 0.000 | 0.011 | 0.000 | 0.064 | 0.244 | 0.308 | 11.8% |
| 600 | 0.305 | 0.302 | 0.307 | 0.000 | 0.009 | 0.000 | 0.053 | 0.251 | 0.304 | 14.2% |
| 750 | 0.304 | 0.300 | 0.302 | 0.000 | 0.006 | 0.000 | 0.043 | 0.259 | 0.302 | 17.7% |
| 900 | 0.303 | 0.299 | 0.299 | 0.000 | 0.005 | 0.000 | 0.036 | 0.265 | 0.300 | 21.2% |

At 300 K the principal values are 0.308, 0.318 and 0.352, and the terms between branches give 68% of the mean. From 300 to 600 K the mean goes as T to the power −0.10, where particles with a classical heat capacity would give −1. The value at 50 K hangs on few modes, and is the least sure.

With the heat capacity C, the mean conductivity gives the diffusivity κ/C, which sets how fast a change of temperature spreads, and the effusivity √(κC), which sets how much heat a surface takes up.

| T (K) | κ (W/(m K)) | C (MJ/(m³ K)) | Diffusivity (mm²/s) | Effusivity (W √s/(m² K)) |
| --- | --- | --- | --- | --- |
| 100 | 0.451 | 1.09 | 0.412 | 700 |
| 300 | 0.326 | 1.50 | 0.218 | 700 |
| 600 | 0.304 | 1.56 | 0.195 | 690 |

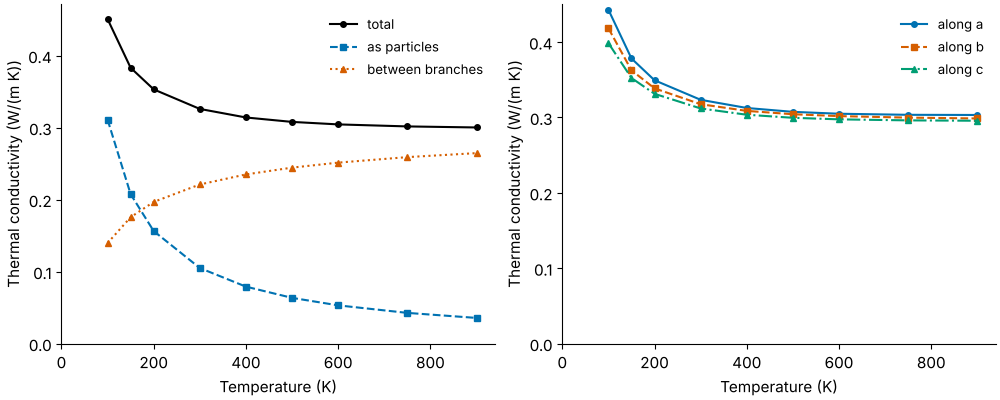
The lattice's thermal conductivity of S6, from the first run (on a mesh, with Lorentzian lines), as the mean over directions with its two parts (left), and in total along the conventional cell's axes (right).

### Which phonons carry it

| Frequency (THz) | Particle conductivity at 300 K (mW/(m K)) |
| --- | --- |
| 0.00 to 0.54 | 42.9 |
| 0.54 to 1.08 | 33.5 |
| 1.08 to 1.61 | 8.6 |
| 1.61 to 2.15 | 3.7 |
| 2.15 to 2.69 | 2.6 |
| 2.69 to 3.23 | 2.1 |
| 3.23 to 3.76 | 0.5 |
| 3.76 to 4.30 | 1.3 |
| 4.30 to 4.84 | 1.4 |
| 4.84 to 5.38 | 1.8 |
| 5.38 to 5.91 | 1.9 |
| 5.91 to 6.45 | 2.2 |
| 6.45 to 6.99 | 1.0 |
| 6.99 to 7.53 | 0.6 |
| 7.53 to 8.07 | 0.0 |
| 8.07 to 8.60 | 0.0 |
| 8.60 to 9.14 | 0.0 |
| 9.14 to 9.68 | 0.0 |
| 9.68 to 10.22 | 0.4 |
| 10.22 to 10.75 | 0.6 |

| Mean free path up to (nm) | Share of the particle conductivity |
| --- | --- |
| 0.060 | 0.2% |
| 0.12 | 2.1% |
| 0.24 | 10.0% |
| 0.48 | 19.9% |
| 0.96 | 30.4% |
| 1.9 | 36.2% |
| 3.9 | 45.2% |
| 7.7 | 62.1% |
| 15 | 81.3% |
| 31 | 97.8% |

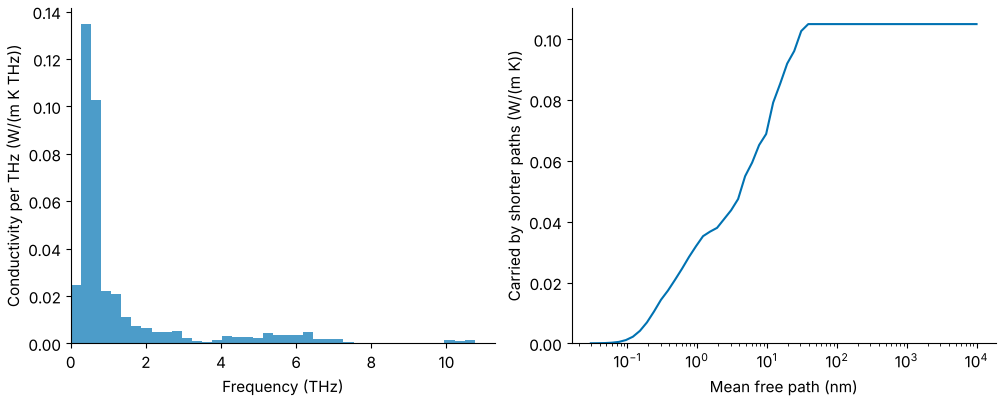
Which phonons of S6 carry the particle part of the conductivity at 300 K, by frequency (left) and accumulated over mean free path (right). Half of it comes from under 0.6 THz, and half from paths shorter than 4.6 nm.

Walls a distance L apart add a rate of about v/L to each mode. This is the mean conductivity with them, taking the terms between branches as unchanged, beside that of an isotopically pure crystal.

| T (K) | Large crystal | L = 10 nm | L = 30 nm | L = 100 nm | L = 1,000 nm | No isotopes |
| --- | --- | --- | --- | --- | --- | --- |
| 100 | 0.451 | 0.282 | 0.339 | 0.395 | 0.443 | 0.456 |
| 300 | 0.326 | 0.292 | 0.308 | 0.319 | 0.325 | 0.331 |
| 600 | 0.304 | 0.293 | 0.299 | 0.303 | 0.304 | 0.307 |

### Convergence

At 300 K, as means over directions in W/(m K):

| Run | Wave vectors | Range of the constants (Å) | As particles | Between branches | Total |
| --- | --- | --- | --- | --- | --- |
| Main | 192 | 6.60 | 0.105 | 0.221 | 0.326 |
| Coarser mesh | 90 | 6.60 | 0.096 | 0.219 | 0.316 |
| Coarser mesh and shorter range | 90 | 5.41 | 0.100 | 0.218 | 0.318 |

The bar below also uses the test against r²SCAN+rVV10 that was made for the thermal expansion, in which the potential's harmonic forces were 1.01 times DFT's, and its anharmonic ones 0.96 times.

The runs' differences give an error bar on the mean at 300 K. Where the finer mesh gives more, what a mesh misses is taken to go as its spacing. The particle part goes as the harmonic constants to the power 3.5, over the square of the cubic ones, and the coherence roughly as the root of the harmonic ones. Scaling each set to match DFT's forces gives the last two rows.

| Source | Arithmetic | Change (W/(m K)) |
| --- | --- | --- |
| Mesh, carried on to an endless one | (0.326 − 0.316)/(∛(192/90) − 1) | 0.035 |
| Range of the constants | 0.318 − 0.316 | 0.002 |
| The potential against DFT, in the particle part | 0.105 × (0.96²/1.01^3.5 − 1) | −0.012 |
| The potential against DFT, in the coherence | 0.221 × (1/√1.01 − 1) | −0.001 |

The root of the sum of their squares is 0.037 W/(m K).

A finite mesh misses the longest sound waves, and relaxation times treat collisions that keep the crystal momentum as if they resisted the flow. Both tend to make the value too low, and leaving out four-phonon scattering and defects makes it too high.

## The polymorph's values

At 300 K the mean is 0.33 ± 0.04 W/(m K). That bar is the mean's alone, and covers the mesh and the range of the third-order constants, and the potential's difference from DFT. It doesn't cover the harmonic supercell's size, four-phonon scattering, the shift of frequencies with temperature or defects, which may matter more.

At 300 K S6 conducts 0.323, 0.318 and 0.312 W/(m K) along its conventional axes a, b and c. Half of its particle part comes from mean free paths under 4.6 nm, and grains of 30 nm would bring the mean down to 0.308 W/(m K).

A screw axis or glide plane pairs bands on the zone's faces. Where the mesh has points there, their heat can be counted as coherence, so that share may be too high and the particle part too low. The total is hardly affected, but the figures for grains and free paths rest on the particle part. The formula for the coherence counts beating within one layer, chain or molecular unit as flow, even where no force joins that unit to the next. So it can overstate the conductivity across weak bonds, and with it the mean, which the bar doesn't cover. With the force constants interpolated between the supercell's own wave vectors, S6 has imaginary modes down to 0.06i THz, which are left out of any sum that meets them. At q = (−1/9, 0, 1/9) in the conventional cell's reciprocal axes, interpolation gives 0.06i THz, and a supercell that holds that wave vector gives 0.14 THz. So that mode is an artefact of the interpolation. In S6 44% of the rms force at 600 K isn't harmonic, so its values at that temperature and above are rough. For Pb in S6 44% of the rms force isn't harmonic at 300 K, so that element's motion is rough from there. No separate long-range electric term is added to the phonons, so the splitting of longitudinal from transverse optical modes is missing at Γ and rough near it. The values are for a perfect crystal, and assume that the phase survives at each temperature.




## Warnings and later runs

These are from the report's output for this calculation, and apply here too.

The terms between branches here have Lorentzian lines, which overstate the pairs of modes that lie far apart in frequency. A rough test took the modes as damped oscillators instead, with 16 wave vectors, a small supercell and the widths found before. At 300 K it lowers the mean conductivity of S6 by 6%, or 7% in the worst direction. So the values with Lorentzians are probably too high by about that much, which their bars don't cover.

Further known sources of error: the Lorentzian lines, which overstate the terms between branches; the mesh of k-points or wave vectors.
